# The statistical mechanics of Cs3K4Hg9Au2Cl27

The nominal charges in Cs3K4Hg9Au2Cl27 are Cs +1, K +1, Hg +2, Au +1 and Cl -1. This works out the orderings within each of its polymorphs, which polymorph is lowest at each temperature, and whether it would split into other compounds. These energies come from a learned interatomic potential, not from DFT, and are for static structures at zero pressure. Heights are in meV per atom above the lowest state that the search found. A structure is given by its space group, its conventional cell in Å and degrees, and one atom of each site, with its Wyckoff position and fractional coordinates. Wave vectors and meshes refer to the primitive cell that was calculated, which isn't always the one printed. An atom's neighbours are those within 1.2 times the distance of its nearest, with each distance scaled by the two atoms' covalent radii, and any within the sum of those radii.

## Exchanges

The energy in eV to exchange two atoms and relax, from the cheapest to the dearest exchange tried:
In S1, in a cell of 45 atoms: K with Cs, 0.00 to 0.30; K with Au, 0.93 to 1.68; K with Hg, 0.50 to 2.22; Cs with Au, 0.83 to 1.66; Cs with Hg, 0.57 to 1.73; Au with Hg, 0.37 to 0.77.
In S2, in a cell of 45 atoms: K with Cs, 0.06 to 0.31; K with Au, 0.98 to 1.73; K with Hg, 0.46 to 1.91; Cs with Au, 0.67 to 1.70; Cs with Hg, 0.98 to 3.98; Au with Hg, 0.05 to 0.62.
In S4, in a cell of 45 atoms: K with Cs, 0.09 to 0.31; K with Au, 1.06 to 1.60; K with Hg, 0.61 to 1.50; Cs with Au, 0.57 to 1.59; Cs with Hg, 1.18 to 3.86; Au with Hg, 0.09 to 0.95.
In S5, in a cell of 45 atoms: K with Cs, 0.04 to 0.24; K with Au, 0.50 to 1.73; K with Hg, 0.55 to 1.95; Cs with Au, 0.86 to 1.74; Cs with Hg, 1.08 to 2.78; Au with Hg, 0.27 to 0.92.
In S7, in a cell of 45 atoms: K with Cs, 0.10 to 0.27; K with Au, 1.00 to 1.68; K with Hg, 0.38 to 1.50; Cs with Au, 0.46 to 1.35; Cs with Hg, 0.93 to 3.90; Au with Hg, 0.33 to 0.80.
In S8, in a cell of 45 atoms: K with Cs, -0.03 to 0.27; K with Au, 0.97 to 1.62; K with Hg, 0.44 to 2.09; Cs with Au, 0.80 to 1.56; Cs with Hg, 0.60 to 3.17; Au with Hg, 0.09 to 0.78.
In S9, in a cell of 45 atoms: K with Cs, -0.04 to 0.26; K with Au, 0.43 to 1.56; K with Hg, 0.43 to 2.13; Cs with Au, 0.65 to 1.71; Cs with Hg, 0.50 to 4.32; Au with Hg, 0.10 to 0.82.
In S10, in a cell of 45 atoms: K with Cs, -0.04 to 0.26; K with Au, 0.87 to 1.68; K with Hg, 0.98 to 1.84; Cs with Au, 0.76 to 1.35; Cs with Hg, 0.63 to 3.33; Au with Hg, 0.08 to 0.77.
In S12, in a cell of 45 atoms: K with Cs, 0.06 to 0.20; K with Au, 1.00 to 1.61; K with Hg, 0.68 to 1.93; Cs with Au, 0.69 to 1.52; Cs with Hg, 0.59 to 4.17; Au with Hg, 0.15 to 0.48.
In S13, in a cell of 45 atoms: K with Cs, -0.06 to 0.18; K with Au, 1.00 to 1.46; K with Hg, 0.52 to 1.65; Cs with Au, 0.42 to 1.71; Cs with Hg, 0.45 to 1.78; Au with Hg, 0.13 to 0.52.
In S14, in a cell of 45 atoms: K with Cs, 0.04 to 0.24; K with Au, 0.90 to 1.54; K with Hg, 0.51 to 1.87; Cs with Au, 0.74 to 1.51; Cs with Hg, 0.73 to 3.78; Au with Hg, 0.26 to 0.76.
In S17, in a cell of 45 atoms: K with Cs, -0.10 to 0.25; K with Au, 1.16 to 1.68; K with Hg, 0.74 to 1.89; Cs with Au, 0.85 to 1.44; Cs with Hg, 0.34 to 2.00; Au with Hg, 0.41 to 0.82.
In S3672, in a cell of 45 atoms: K with Cs, -0.28 to 0.24; K with Au, -0.27 to 0.31; K with Hg, -0.13 to 1.03; Cs with Au, -0.12 to 0.87; Cs with Hg, -0.19 to 3.17; Au with Hg, 0.19 to 0.67.

## Framework F1

Framework F1 was taken from state S1. In its cell of 45 atoms, K, Cs and Au share sites, which gives 1260 arrangements. With the shared sites taken as alike it has space group P1, and 1 symmetry operations map the cell on itself. Symmetry leaves 1260 distinct ones, and all were relaxed. In 1185 the atoms left the framework as they relaxed. Most random orderings don't keep this framework.

At 300 K, kT = 0.02585 eV. For F1, the 10 largest terms g exp(−ΔE/kT), with ΔE in eV for the cell of 45 atoms above its lowest ordering, and g the number of arrangements that an ordering stands for:
1 × exp(−0.0000/0.02585) = 1
1 × exp(−0.0032/0.02585) = 0.8837
1 × exp(−0.0432/0.02585) = 0.1877
1 × exp(−0.0706/0.02585) = 0.06526
1 × exp(−0.1045/0.02585) = 0.01753
1 × exp(−0.1345/0.02585) = 0.005501
1 × exp(−0.1701/0.02585) = 0.001388
1 × exp(−0.1772/0.02585) = 0.001054
1 × exp(−0.2048/0.02585) = 0.0003621
1 × exp(−0.2153/0.02585) = 0.0002414
The other 1250 orderings add 0.0008717.
Z = 2.164, so F = −kT ln Z = -0.0200 eV for the cell, or -0.44 meV/atom. The mean ΔE is 0.0087 eV, so S = ln Z + ⟨ΔE⟩/kT = 0.772 + 0.337 = 1.109 k for the cell, against ln 1260 = 7.139 k for a random arrangement.

At 900 K, kT = 0.07756 eV. For F1, the 10 largest terms g exp(−ΔE/kT), with ΔE in eV for the cell of 45 atoms above its lowest ordering, and g the number of arrangements that an ordering stands for:
1 × exp(−0.0000/0.07756) = 1
1 × exp(−0.0032/0.07756) = 0.9596
1 × exp(−0.0432/0.07756) = 0.5726
1 × exp(−0.0706/0.07756) = 0.4026
1 × exp(−0.1045/0.07756) = 0.2598
1 × exp(−0.1345/0.07756) = 0.1765
1 × exp(−0.1701/0.07756) = 0.1116
1 × exp(−0.1772/0.07756) = 0.1018
1 × exp(−0.2048/0.07756) = 0.07128
1 × exp(−0.2153/0.07756) = 0.06226
The other 1250 orderings add 0.5592.
Z = 4.277, so F = −kT ln Z = -0.1127 eV for the cell, or -2.50 meV/atom. The mean ΔE is 0.0757 eV, so S = ln Z + ⟨ΔE⟩/kT = 1.453 + 0.976 = 2.429 k for the cell, against ln 1260 = 7.139 k for a random arrangement.

For F1 against temperature: the mean energy and the free energy of the arrangements (meV/atom above the lowest state, without vibrations), their entropy and heat capacity (k per atom), the lowest ordering's share, and the Warren–Cowley parameters of nearest shared sites (K-Cs, K-Au, Cs-Au), which are negative where unlike neighbours are commoner than by chance. Where the atoms' sizes differ much, that shell can miss the longer bonds, and since the parameters are normalised by the overall composition they can then pass their usual bounds. An ordering's symmetry copies count as arrangements here. A random arrangement's entropy is 0.159 k per atom.
100 K: E 0.0, F -0.1, S 0.016, C 0.003, lowest 59%, α 1.00 -2.80 -0.69
200 K: E +0.1, F -0.3, S 0.020, C 0.010, lowest 52%, α 1.00 -2.80 -0.69
300 K: E +0.2, F -0.4, S 0.025, C 0.015, lowest 46%, α 1.00 -2.80 -0.68
450 K: E +0.4, F -0.8, S 0.032, C 0.024, lowest 39%, α 1.00 -2.79 -0.70
600 K: E +0.8, F -1.3, S 0.040, C 0.031, lowest 33%, α 1.00 -2.74 -0.77
750 K: E +1.2, F -1.8, S 0.048, C 0.035, lowest 28%, α 1.00 -2.66 -0.87
900 K: E +1.7, F -2.5, S 0.054, C 0.034, lowest 23%, α 1.00 -2.57 -0.98
1050 K: E +2.1, F -3.2, S 0.059, C 0.032, lowest 20%, α 1.00 -2.49 -1.09
1200 K: E +2.5, F -4.0, S 0.063, C 0.030, lowest 17%, α 0.99 -2.41 -1.19
1500 K: E +3.2, F -5.7, S 0.070, C 0.029, lowest 14%, α 0.99 -2.29 -1.33; 1.6% has left the framework
1800 K: E +4.1, F -7.6, S 0.075, C 0.035, lowest 11%, α 0.97 -2.19 -1.42; 3.5% has left the framework

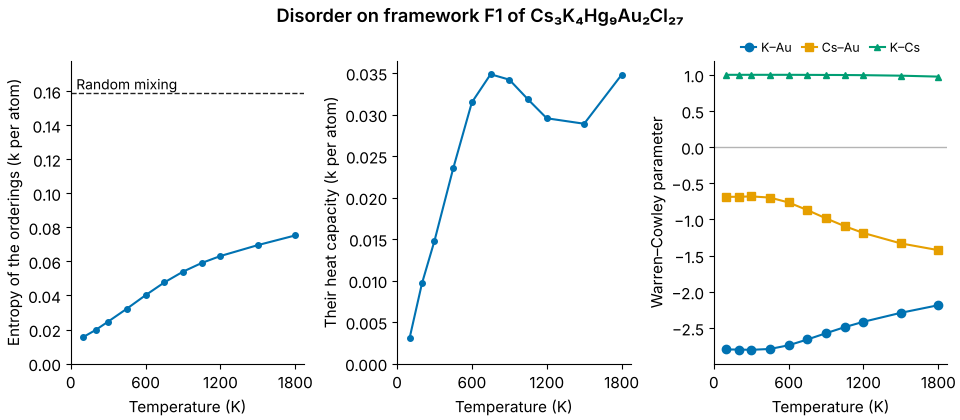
The orderings of framework F1 in equilibrium, without vibrations. Their entropy is 0.025 k per atom at 300 K and 0.054 at 900 K, against 0.159 for random mixing. A negative Warren–Cowley parameter means that unlike neighbours are commoner than by chance.

The lowest ordering of F1:
P1; a 9.178, b 9.383, c 15.563, α 101.6, β 97.8, γ 91.8
Cs 0.129 0.398 0.781
Cs 0.596 0.720 0.344
Cs 0.450 0.291 0.483
K 0.705 0.116 0.194
K 0.781 0.486 0.051
K 0.021 0.998 0.930
K 0.264 0.823 0.636
Hg 0.644 0.418 0.783
Hg 0.231 0.991 0.201
Hg 0.408 0.744 0.023
Hg 0.311 0.391 0.101
Hg 0.877 0.061 0.561
Hg 0.094 0.718 0.337
Hg 0.951 0.438 0.481
Hg 0.485 0.124 0.916
Hg 0.776 0.698 0.642
Au 0.657 0.934 0.781
Au 0.070 0.203 0.335
Cl 0.922 0.738 0.498
Cl 0.359 0.064 0.059
Cl 0.215 0.385 0.307
Cl 0.739 0.368 0.377
Cl 0.992 0.965 0.124
Cl 0.816 0.119 0.770
Cl 0.456 0.045 0.294
Cl 0.834 0.559 0.874
Cl 0.288 0.842 0.434
Cl 0.447 0.278 0.699
Cl 0.894 0.595 0.245
Cl 0.809 0.391 0.623
Cl 0.541 0.653 0.561
Cl 0.629 0.002 0.531
Cl 0.080 0.340 0.016
Cl 0.126 0.116 0.595
Cl 0.548 0.410 0.180
Cl 0.997 0.763 0.738
Cl 0.274 0.692 0.180
Cl 0.502 0.750 0.798
Cl 0.461 0.423 0.943
Cl 0.180 0.710 0.938
Cl 0.263 0.063 0.819
Cl 0.922 0.018 0.358
Cl 0.725 0.144 0.997
Cl 0.182 0.487 0.569
Cl 0.643 0.783 0.102
Cs has 8 or 11 Cl at 3.36–4.00 Å; K has 7 or 8 Cl at 3.02–3.53 Å; Hg has 2 to 4 Cl at 2.28–2.80 Å (uncounted ones from 2.81); Au has 2 Cl at 2.27–2.29 Å.
Volume 28.85 Å³/atom. Energy 0.0 meV/atom.

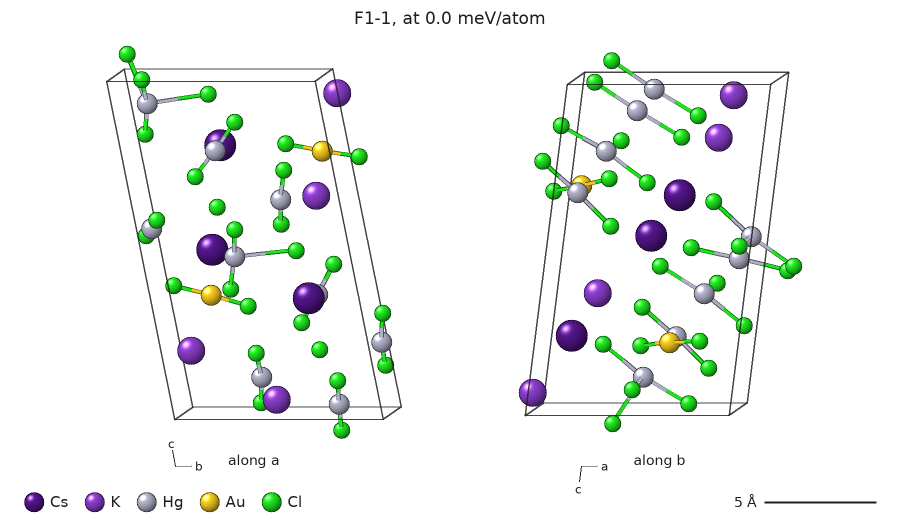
F1-1, at 0.0 meV/atom, seen along a (left) and along b (right), with its conventional cell outlined. The bonds of Cs and K are left out.

The special quasirandom structure of F1, relaxed:
P1; a 9.170, b 9.766, c 15.156, α 95.4, β 98.8, γ 90.8
Cs 0.742 0.892 0.440
Cs 0.878 0.436 0.215
Cs 0.523 0.364 0.515
K 0.284 0.019 0.769
K 0.247 0.476 0.956
K 0.925 0.051 0.026
K 0.349 0.876 0.214
Hg 0.402 0.461 0.232
Hg 0.739 0.007 0.735
Hg 0.644 0.746 0.058
Hg 0.653 0.341 0.886
Hg 0.133 0.121 0.359
Hg 0.873 0.643 0.819
Hg 0.020 0.430 0.527
Hg 0.474 0.128 0.043
Hg 0.209 0.701 0.415
Au 0.481 0.717 0.619
Au 0.915 0.188 0.649
Cl 0.228 0.708 0.586
Cl 0.609 0.046 0.898
Cl 0.789 0.371 0.700
Cl 0.211 0.331 0.612
Cl 0.955 0.955 0.829
Cl 0.153 0.137 0.192
Cl 0.526 0.059 0.641
Cl 0.209 0.575 0.157
Cl 0.732 0.733 0.641
Cl 0.564 0.306 0.293
Cl 0.112 0.622 0.794
Cl 0.185 0.427 0.378
Cl 0.466 0.665 0.396
Cl 0.369 0.035 0.411
Cl 0.900 0.352 0.955
Cl 0.894 0.185 0.385
Cl 0.417 0.341 0.804
Cl 0.029 0.812 0.319
Cl 0.636 0.652 0.850
Cl 0.627 0.693 0.221
Cl 0.552 0.399 0.055
Cl 0.900 0.736 0.050
Cl 0.663 0.044 0.146
Cl 0.033 0.000 0.600
Cl 0.233 0.151 0.966
Cl 0.830 0.544 0.451
Cl 0.391 0.785 0.007
Cs has 8 or 11 Cl at 3.29–4.05 Å (uncounted ones from 4.11); K has 6 to 8 Cl at 3.06–3.64 Å; Hg has 2 to 4 Cl at 2.29–2.74 Å; Au has 2 Cl at 2.27–2.29 Å.
Volume 29.66 Å³/atom. Energy +23.6 meV/atom.

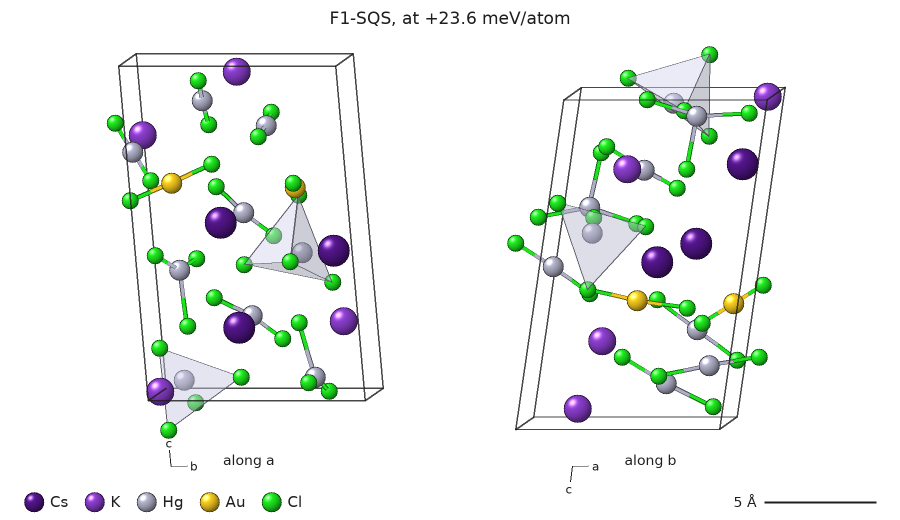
F1-SQS, at +23.6 meV/atom, seen along a (left) and along b (right), with its conventional cell outlined. Polyhedra are drawn round Hg where four to nine neighbours enclose it, and the bonds of Cs and K are left out.

## Competing phases

650 phases of these elements were relaxed in the same potential. They are known or predicted structures, some with an element swapped. The lowest mixture of them with the composition Cs3K4Hg9Au2Cl27, by shares of the atoms, with formation energies in eV per atom:
0.0444 of CsAuCl4 (C2/c), -0.9998
0.0444 of KAuCl4 (P21/c), -0.9548
0.0296 of Au (Fm-3m), 0.0000
0.4074 of KHgCl3 (Pnma), -1.2998
0.4741 of CsHg2Cl5 (P21/m), -1.1086
The mixture's formation energy is -1.1419 and that of the lowest state of Cs3K4Hg9Au2Cl27 is -1.1181 eV per atom, so the crystal lies 23.9 meV/atom above the mixture at 0 K, without zero-point energy. At 0 K in this potential, Cs3K4Hg9Au2Cl27 is unstable against decomposition into CsAuCl4, KAuCl4, Au, KHgCl3 and CsHg2Cl5. A competing phase that the list lacks would raise that height.

Other phases, with the space group that each started in, its formation energy in eV per atom and its height in meV per atom above that mixture's plane:
CsHg5Cl11 (C2/m) -0.890, +2
KAuCl4 (C2/c) -0.950, +4
KHg5Cl11 (C2/m) -0.870, +7
CsHgCl3 (P32) -1.346, +8
Au (P63/mmc) 0.009, +8
CsAuCl4 (P21/c) -0.991, +8
Au (Cmcm) 0.009, +8
K2HgCl4 (Pbam) -1.546, +10
HgCl2 (Pnma) -0.690, +10
HgCl2 (Pnma) -0.690, +10
CsHgCl3 (P21/c) -1.343, +11
CsAuCl3 (I4/mmm) -1.096, +15
HgCl2 (Cmc21) -0.682, +18
K4HgCl6 (R-3c) -1.772, +19
KCl (Fm-3m) -2.177, +22
KHg3Cl7 (C2/m) -0.947, +26
CsHg3Cl7 (C2/m) -0.970, +27
CsHgCl3 (Pm-3m) -1.326, +27
K2Hg3Cl8 (C2/m) -1.134, +28
Cs4Hg3Cl10 (I4/mmm) -1.440, +30
Cs3Hg2Cl7 (I4/mmm) -1.486, +31
Cs3Au3Cl8 (C2/c) -1.127, +32
KAuCl3 (R-3c) -1.025, +32
KAuCl3 (P21/c) -1.025, +32
K2HgCl4 (Pna21) -1.523, +33
K2HgCl4 (P212121) -1.521, +36
Cs2HgCl4 (P21/c) -1.597, +36
Cs2HgCl4 (Pnma) -1.595, +39
Cs2HgCl4 (P212121) -1.595, +39
K3Au3Cl8 (C2/c) -1.056, +45
Cs2Hg3Cl8 (Cm) -1.153, +50
Cs3HgCl5 (I4/mcm) -1.739, +51
Cs3HgCl5 (Pnma) -1.738, +52
KCl (P63/mmc) -2.147, +52
KCl (P63/mmc) -2.147, +53
K3AuCl6 (P21/c) -1.398, +54
CsK5Cl6 (C2/m) -2.166, +56
CsK4Cl5 (Immm) -2.162, +64
HgCl2 (R-3m) -0.634, +66
Cs2AuCl5 (I4mm) -1.267, +66
Cs4HgCl6 (R-3c) -1.819, +70
CsK3Cl4 (Cmmm) -2.162, +72
CsK2Cl3 (P-3m1) -2.172, +72
KCl (Pm-3m) -2.127, +72
K2AuCl4 (P4/mmm) -1.311, +72
KAuCl3 (I4/mmm) -0.976, +81
Cs4HgCl6 (P4/mnc) -1.807, +82
Hg3Cl5 (P-1) -0.643, +89
Cs3AuCl6 (P21/c) -1.443, +90
K2HgCl4 (Pnma) -1.465, +91
CsAuCl3 (Pm-3m) -1.019, +92
CsKCl2 (R-3m) -2.173, +94
HgAu2Cl8 (C2/c) -0.338, +94
Hg2Cl5 (C2/c) -0.565, +98
Cs2AuCl4 (P4/mmm) -1.355, +106
KAuCl3 (P21/c) -0.947, +110
Cs2KCl3 (P-3m1) -2.177, +112
Cs5K3Cl8 (R-3m) -2.170, +114
K2AuCl3 (Pnma) -1.423, +117
CsK3Cl4 (Cmcm) -2.114, +119
Cs2AuCl7 (I4/mmm) -1.035, +120
Cs6HgCl8 (R-3) -1.886, +121
CsHg2Cl4 (P1) -1.081, +122
HgAu8 (I4/mmm) -0.011, +124
Cs3KCl4 (Cmmm) -2.173, +127
Cs3K2Cl5 (Imm2) -2.152, +129
CsCl (Pm-3m) -2.205, +129
Cs4KCl5 (Immm) -2.178, +129
AuCl (I41/amd) -0.088, +134
AuCl2 (P-1) -0.160, +136
AuCl3 (P21/c) -0.195, +138
CsCl (Fm-3m) -2.195, +139
AuCl3 (P21/c) -0.193, +140
HgAu7 (Fm-3m) -0.012, +140
AuCl (P42/ncm) -0.077, +144
Cs2KCl3 (Cmcm) -2.117, +173
Cs3Hg2Cl6 (I4/mmm) -1.438, +177
HgAu5 (C2/m) -0.012, +191
KCl2 (C2/m) -1.421, +193
HgCl4 (C2/m) -0.397, +200
Hg3Au13 (Amm2) -0.009, +218
HgCl (I4/mmm) -0.605, +224
AuCl2 (C2/m) -0.069, +226
HgAu4 (I4/m) -0.012, +231
CsHgCl2 (I4mm) -1.344, +237
HgCl3 (C2) -0.397, +239
CsCl2 (C2/m) -1.447, +258
KCl3 (Pnma) -1.058, +263
HgAu3 (I4/mmm) -0.021, +282
CsCl3 (Pnma) -1.107, +282
HgAu3 (Pm-3m) -0.021, +283
HgAu3 (P63/mmc) -0.014, +289
CsKCl6 (P-1) -1.043, +312
KAu12 (I4/mmm) 0.012, +316
K3Cl8 (P-1) -1.069, +332
CsCl4 (P21/c) -0.866, +334
AuCl5 (Cmc21) -0.025, +345
CsCl5 (Cm) -0.726, +348
K6AuCl5 (C2/m) -1.812, +351
KCl3 (R-3m) -0.968, +353
KCl5 (Cm) -0.673, +356
Hg2Cl13 (P-1) -0.173, +373
Au2Cl13 (P-1) -0.007, +378
K5AuCl4 (C2/m) -1.741, +414
K6Cl5 (C2/m) -1.934, +425
KHgAu10 (Pmmm) -0.005, +426
HgAu2 (Fd-3m) 0.034, +438
Cl2 (Cmce) 0.000, +443
Cs6AuCl5 (C2/m) -1.846, +451
K2Hg2Au15 (R-3m) -0.070, +474
Hg2Au3 (Fdd2) -0.005, +480
Hg3Cl2 (Fdd2) -0.402, +504
Cs5AuCl4 (I4/mmm) -1.776, +514
Hg5Au6 (P63/mcm) -0.030, +522
K4AuCl3 (Pm-3m) -1.622, +522
Cl2 (P42/ncm) 0.080, +524
Cs6Cl5 (C2/m) -1.967, +539
KAu5 (P6/mmm) -0.120, +539
Cs2K3Cl4 (C2/m) -1.886, +568
CsKAu10 (Pmmm) -0.086, +596
Cs4AuCl3 (Cmmm) -1.672, +607
K4Cl3 (R-3m) -1.837, +614
Hg2Cl (C2/m) -0.340, +616
Cs5Cl4 (I4/m) -1.919, +625
HgAu (P63/mmc) 0.019, +626
CsAu5 (P6/mmm) -0.052, +652
K3AuCl2 (I4/mmm) -1.447, +678
K2Au7 (R-3m) -0.139, +740
Cs4Cl3 (R-3m) -1.859, +745
Cs3AuCl2 (Immm) -1.500, +761
Hg2Au (I4/mcm) -0.023, +786
Hg3Cl (R-3m) -0.209, +812
KAu3 (R-3m) -0.145, +844
Hg7Au3 (Im-3m) 0.017, +867
Cs6AuCl4 (Cmcm) -1.586, +880
Hg5Au2 (C2/c) 0.018, +885
Hg3Au (P63cm) 0.014, +924
CsHg4Au4 (P42/nmc) -0.065, +943
K2AuCl (Cmcm) -1.134, +954
CsAu3 (R-3m) -0.100, +956
Hg5Cl (C2/m) -0.128, +956
CsAu3 (C2/m) -0.099, +957
CsHg6Au4 (I-42m) -0.072, +974
CsHg2Au3 (Cmcm) -0.113, +996
Hg5Au (Cm) 0.025, +1036
Cs2AuCl (Cmcm) -1.178, +1046
Hg7Cl (I4/mmm) -0.067, +1050
Hg8Cl (I4/mmm) -0.073, +1055
K3Au7 (Cmmm) -0.127, +1060
Hg6Au (Cmcm) 0.031, +1071
CsK2Au7 (Amm2) -0.139, +1075
Hg4Au (Pm-3m) 0.126, +1096
Cs3Au7 (Cmmm) -0.156, +1112
Hg12Au (P-1) 0.006, +1126
KAu2 (P63/mmc) -0.182, +1137
KAu2 (Fd-3m) -0.178, +1140
Hg15Au (P-6m2) 0.026, +1164
Cs8Au3Cl4 (C2/m) -1.198, +1173
Cs6Au2Cl3 (R-3m) -1.239, +1186
CsHg3Au2 (C2/m) -0.116, +1195
CsHg2Au2 (I4/mmm) -0.134, +1196
CsHg4Au2 (Cmmm) -0.092, +1205
Hg (P-1) 0.000, +1213
Hg (I4/mmm) 0.004, +1218
Hg (P6/mmm) 0.006, +1219
Hg (R-3m) 0.011, +1224
CsHg5Au2 (I4/mmm) -0.027, +1260
KHg18 (P1) -0.063, +1294
Cs2Hg5Au3 (Ibam) -0.157, +1295
CsHg14Au (Amm2) -0.016, +1309
CsAu2 (C2/m) -0.098, +1310
Cs2Hg15Au2 (P1) -0.092, +1311
KHg17 (C2/m) -0.047, +1318
Cs2Hg27 (Im-3) -0.098, +1323
Cs3Hg12Au4 (Im-3m) -0.108, +1325
KHg11 (Pm-3m) -0.115, +1327
CsHg6Au (R-3m) -0.102, +1336
CsHg11 (Pm-3m) -0.118, +1346
CsHg13 (Fm-3c) -0.081, +1347
CsHg5Au (Immm) -0.122, +1348
KHg3Au (Cmcm) -0.167, +1352
Cs2HgCl (Cmcm) -1.171, +1355
KHg13 (Fm-3c) -0.052, +1357
Cs3Au2Cl (Immm) -0.814, +1373
CsHg4Au (Cmcm) -0.137, +1376
KHg2Au (Cmcm) -0.217, +1378
CsHg3Au (I4mm) -0.189, +1384
K2Hg17 (R-3m) -0.111, +1391
CsKHg17 (R3m) -0.121, +1395
Cs4Au7 (C2/m) -0.140, +1396
Cs2Hg7Au2 (C2/m) -0.143, +1398
K2Au3 (Cmce) -0.183, +1400
K2Au3 (Immm) -0.181, +1401
Cs2Hg17 (R-3m) -0.128, +1402
CsHg8 (I4/mmm) -0.141, +1407
KHg8 (I4/mmm) -0.105, +1413
Cs8Au4Cl3 (C2/m) -0.928, +1414
Cs3Hg13Au2 (P6/mmm) -0.162, +1419
Cs3Hg8Au3 (Immm) -0.162, +1436
KHg6 (Pnma) -0.168, +1437
KHg7 (I4/mmm) -0.117, +1439
Cs3Hg20 (Pm-3n) -0.167, +1439
CsKCl (P4/nmm) -1.417, +1458
CsHg8 (I4/mmm) -0.086, +1462
CsKAu3 (Imm2) -0.164, +1472
CsHg6 (Pnma) -0.170, +1474
K2Hg6Au (P-3m1) -0.214, +1474
Cs2Hg5Au2 (C2/m) -0.135, +1478
Cs2HgAu3 (Fmmm) -0.132, +1479
CsHg2Au (Pnma) -0.182, +1481
K2Hg13 (R-3m) -0.089, +1489
K3Hg16 (P4/nnc) -0.147, +1499
KHg5 (P6/mmm) -0.170, +1500
Cs2Au3 (Immm) -0.185, +1505
Cs3Hg9Au2 (Immm) -0.178, +1507
Cs6Au3Cl2 (Immm) -0.874, +1511
CsHg7 (P-6m2) -0.078, +1512
Cs2Hg7Au (P-4m2) -0.182, +1513
Cs2KHg16 (R3m) -0.162, +1513
KHgAu (C2/m) -0.209, +1514
Cs4Au3Cl (I4/mmm) -0.641, +1527
K7Hg31 (P-6m2) -0.191, +1528
Cs2Hg3Au2 (C2/m) -0.197, +1530
CsKHg10 (Pmmm) -0.158, +1535
CsHg5 (P6/mmm) -0.177, +1538
CsHg5 (P6/mmm) -0.174, +1541
Cs2Hg13 (R-3m) -0.072, +1543
Cs2Hg6Au (P-3m1) -0.200, +1548
K3Au4 (Cmcm) -0.146, +1549
KHg4 (P4/mnc) -0.196, +1565
Cs2Cl (Cmcm) -1.396, +1569
K3Hg13 (Amm2) -0.157, +1571
K5Hg19 (I4/m) -0.212, +1572
KHg4 (I4/mmm) -0.184, +1577
Cs3Hg7Au2 (Cmmm) -0.183, +1581
K3Hg11 (Immm) -0.219, +1582
Cs7Hg31 (P-6m2) -0.185, +1583
K3Hg2Au3 (Cmcm) -0.190, +1597
CsHgAu (C2/m) -0.215, +1597
CsHg4 (I4/mmm) -0.216, +1600
K2Hg7 (P-3m1) -0.223, +1600
CsHgAu (P-6m2) -0.199, +1614
Cs5Hg19 (I4/m) -0.225, +1615
Cs5Au4Cl (Immm) -0.541, +1616
K2HgAu2 (Immm) -0.207, +1618
Cs8Au11 (P1) -0.154, +1625
Cs3Hg13 (Amm2) -0.146, +1632
Cs3Hg11 (Immm) -0.217, +1642
Cs2Hg5Au (I4mm) -0.164, +1650
Cs2Hg7 (P-3m1) -0.224, +1659
K4Hg13 (C2/m) -0.197, +1662
Cs3Au4 (C2/m) -0.146, +1665
Cs6Au5Cl (C2/m) -0.473, +1676
Cs3Au4 (Immm) -0.131, +1680
Cs3Hg2Au3 (Cmcm) -0.208, +1680
K2Hg3Au (Cm) -0.239, +1686
KHg3 (P63/mmc) -0.207, +1692
Cs2Hg4Au (P21/m) -0.203, +1698
K3HgAu3 (C2/m) -0.165, +1704
KHg3 (I4/mmm) -0.193, +1706
KHg3 (Pm-3m) -0.183, +1716
K3Hg3Au2 (Cmcm) -0.221, +1717
K3Hg8 (C2/m) -0.232, +1729
Cs3AuCl (P21/m) -0.893, +1730
Cs3Hg4Au2 (C2/m) -0.213, +1734
Cs2HgAu2 (C2/c) -0.181, +1751
CsHg3 (P63/mmc) -0.210, +1756
Cs8KCl4 (C2/m) -1.279, +1762
Cs5Au6 (Cmmm) -0.152, +1768
K2Hg5 (C2/m) -0.228, +1768
CsK2Hg8 (C2/m) -0.212, +1774
Cs2Hg3Au (Cm) -0.237, +1778
Cs3HgAu3 (C2/m) -0.203, +1781
Cs5Hg2Au5 (C2/m) -0.171, +1792
Cs2Hg3Au (Pmm2) -0.218, +1797
Cs3Hg3Au2 (Cmcm) -0.233, +1806
K4Hg9 (C2/m) -0.251, +1806
Cs3Hg8 (Immm) -0.228, +1807
CsHg3 (I4/mmm) -0.154, +1812
Cs4Au2Cl (Fdd2) -0.659, +1818
Cs3Hg3Au2 (Cmcm) -0.217, +1823
CsHg3 (Pm-3m) -0.141, +1826
KAu (P63/mmc) -0.145, +1833
K3Hg2Au2 (Pbcm) -0.205, +1837
Cs2Hg5 (C2/m) -0.236, +1838
KAu (Cmcm) -0.133, +1845
K3Hg7 (Immm) -0.190, +1846
Cs8AuCl3 (R-3m) -1.074, +1854
KHg2 (Imma) -0.271, +1857
Cs6Au4Cl (P4/mnc) -0.487, +1858
K3Hg2Au2 (C2/m) -0.181, +1861
KAu (Pm-3m) -0.113, +1865
KHg2 (P6/mmm) -0.253, +1874
CsK4Au5 (P4/mmm) -0.126, +1879
Cs8Au6Cl (R-3) -0.404, +1880
CsK2Au3 (P4/mmm) -0.136, +1887
Cs4Hg5Au2 (P2/m) -0.201, +1887
Cs6Hg12Au (R-3) -0.210, +1890
CsK3Au4 (R-3m) -0.116, +1895
CsKAu2 (Amm2) -0.141, +1904
CsKHg4 (P6/mmm) -0.265, +1907
Cs4KAu5 (P4/mmm) -0.178, +1907
Cs5KAu6 (Immm) -0.175, +1916
CsAu (Pm-3m) -0.197, +1916
Cs3KAu4 (Pmmm) -0.163, +1916
CsAu (Cmcm) -0.194, +1918
Cs2Hg2Au (C2/m) -0.231, +1944
Cs6AuCl2 (C2/m) -0.965, +1950
CsHg2 (Imma) -0.265, +1952
Cs2KHg6 (P6/mmm) -0.233, +1954
Cs3Hg2Au2 (C2/m) -0.203, +1954
K5Hg5Au2 (C2/m) -0.196, +1957
K4HgAu3 (Pmm2) -0.164, +1966
CsHg2 (P6/mmm) -0.243, +1974
K3Hg5 (Cmcm) -0.257, +1985
K3Hg3Au (C2/m) -0.217, +1998
Cs8Au5Cl (I-4) -0.437, +2009
K3Hg5 (Fdd2) -0.226, +2016
Cs5HgAu4 (P4/mmm) -0.193, +2041
K6Au5 (Immm) -0.105, +2052
Cs5Hg5Au2 (C2/m) -0.209, +2057
Cs7Au4Cl (Cm) -0.442, +2060
K2Hg3 (C2/m) -0.250, +2060
Cs4HgAu3 (Pmm2) -0.203, +2062
Cs3KHg7 (Cmcm) -0.220, +2064
K5Au4 (P21/c) -0.130, +2067
K2Hg3 (Immm) -0.240, +2070
K5Au4 (C2/m) -0.126, +2071
K2HgAu (P21/m) -0.196, +2085
Cs2K3Au4 (P21/c) -0.168, +2089
Cs3Hg5 (Cmcm) -0.252, +2091
K5Hg7 (Pbcm) -0.247, +2109
Cs3HgAu2 (Pnma) -0.192, +2123
Cs4K2Au5 (Ibam) -0.113, +2142
Cs4AuCl (P2/m) -0.747, +2144
K2HgAu (Fm-3m) -0.136, +2145
K4Au3 (P-3) -0.108, +2152
CsK4Au4 (P42/n) -0.073, +2154
Cs3K2Au4 (C2/m) -0.132, +2155
Cs5Au4 (Pnma) -0.186, +2162
K3Hg4 (Immm) -0.227, +2162
Cs2KCl (R3m) -1.044, +2168
Cs2Hg3 (C2/m) -0.245, +2173
Cs5Au4 (C2/m) -0.168, +2180
Cs5KAu5 (C2/m) -0.095, +2185
Cs6Au5 (C2/m) -0.119, +2186
Cs2Hg3 (Cmce) -0.231, +2187
K3Hg2Au (Pnma) -0.193, +2189
Cs4KAu4 (P42/n) -0.119, +2198
Cs2HgAu (Amm2) -0.216, +2200
Cs2K2Au3 (Cmmm) -0.135, +2202
K4Hg3Au (Pmm2) -0.206, +2227
K7Au5 (I4mm) -0.076, +2231
Cs8Au4Cl (R-3m) -0.402, +2232
K5Hg6 (Cmmm) -0.223, +2237
Cs4Au3 (I-43d) -0.170, +2244
K3Au2 (C2/c) -0.126, +2247
Cs2HgAu (Fm-3m) -0.161, +2255
K3Au2 (Immm) -0.117, +2256
Cs3KAu3 (C2/m) -0.112, +2264
Cs3Hg4 (Immm) -0.233, +2272
K4HgAu2 (R-3m) -0.127, +2307
CsK8Au6 (R-3) -0.082, +2309
CsK2Au2 (Cmc21) -0.107, +2320
Cs5K2Au5 (C2/m) -0.098, +2322
Cs3K3Au4 (Amm2) -0.117, +2338
Cs8HgAu5 (I-4) -0.158, +2343
Cs2KAu2 (Immm) -0.134, +2347
Cs4Hg3Au (Pmm2) -0.219, +2348
Cs6Au2Cl (Pnnm) -0.516, +2350
Cs5KAu4 (P4/mmm) -0.152, +2356
KHg (P-1) -0.227, +2358
K5Au3 (P4/ncc) -0.113, +2359
Cs8Hg6Cl (R-3) -0.398, +2370
KHg (Cmcm) -0.212, +2372
Cs8KAu6 (R-3) -0.128, +2389
Cs12Au6Cl (R-3) -0.291, +2400
KHg (Pm-3m) -0.183, +2401
Cs3Au2 (Pnma) -0.130, +2405
Cs4HgAu2 (R-3m) -0.158, +2430
CsKHg2 (P-1) -0.219, +2433
Cs8Au3Cl (R-3m) -0.418, +2436
Cs3K2Au3 (Immm) -0.131, +2442
CsK4Au3 (Cmmm) -0.064, +2442
Cs5K5Au6 (Amm2) -0.099, +2458
Cs7HgAu4 (Cm) -0.106, +2460
K7Au4 (P-6m2) -0.054, +2464
K3HgAu (Pmmn) -0.146, +2470
CsK6Au4 (P-6m2) -0.062, +2479
Cs5Au3 (P4/ncc) -0.149, +2492
CsHg (P-1) -0.223, +2496
CsHg (Cmcm) -0.223, +2496
K5HgAu2 (I4/mcm) -0.128, +2496
Cs3K4Au4 (Immm) -0.085, +2505
CsK12Au7 (R-3) -0.064, +2521
CsHg (Cmcm) -0.194, +2525
Cs6HgAu3 (P21/m) -0.127, +2530

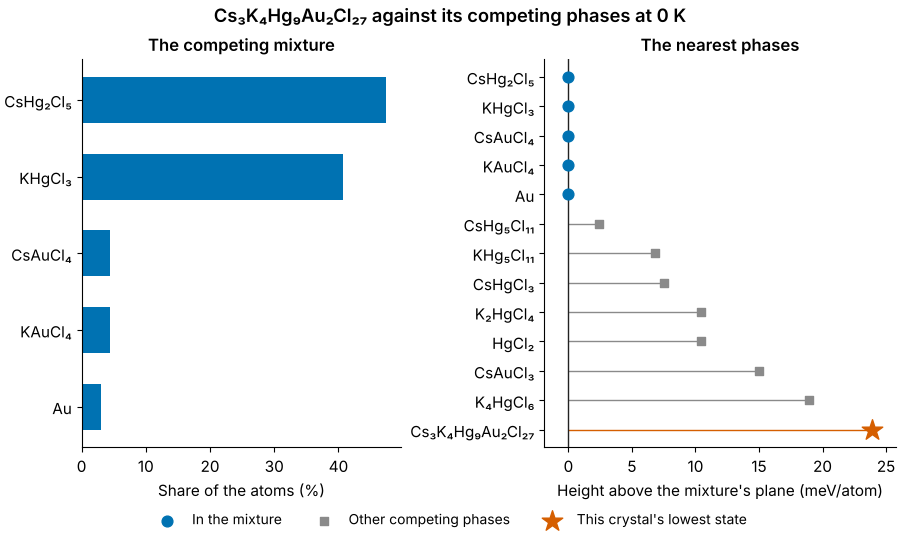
At 0 K the lowest state of Cs3K4Hg9Au2Cl27 lies 23.9 meV/atom above the lowest mixture of the competing phases that were tried, which by shares of the atoms is 47% CsHg2Cl5, 41% KHgCl3, 4.4% CsAuCl4, 4.4% KAuCl4 and 3.0% Au. On the right, the lowest form of each nearby phase is set against a plane through the mixture's energies.

## The polymorphs against temperature

A polymorph is one ordered structure, or one framework with all its orderings, and states of nearly the same structure count as one. Its free energy is its static energy, with the free energy of its own orderings if it has any, plus harmonic vibrations, which for a framework are interpolated between those of up to three orderings. The symmetry copies of a framework's lowest ordering don't count as entropy in it, though some may remain where its symmetry wasn't found. Polymorphs don't mix: at each temperature the crystal takes the one of lowest free energy. The harmonic estimate flatters floppy frameworks, above all when hot, and knows nothing of melting. Orderings are worked out for only a few frameworks at most, so any other polymorph has no entropy of mixing, and its free energy is an upper bound.

The polymorphs in order of free energy at 300 K, with the space group (at a tolerance of its own, so it can differ from the other tables') and the volume in Å³/atom of the lowest state, and the energy in meV per atom above the products: static, and then the free energy at 100, 300, 600 and 900 K:
S2, P1, 29.13: +23.9; +22.6, +19.4, +23.1, +89.6
F1, P1, 28.85: +23.9; +22.8, +19.9, +23.4, +89.7 (orderings of one framework)
S5, P1, 29.05: +24.5; +23.3, +20.3, +24.0, +89.5
S13, P1, 29.27: +25.7; +24.2, +20.6, +23.6, +89.8
S10, P1, 29.15: +25.4; +24.0, +20.8, +24.4, +91.1
S7, P1, 29.04: +25.0; +23.9, +20.9, +25.0, +92.2
S21, P1, 29.02: +26.4; +24.9, +21.3, +24.3, +90.5
S12, P1, 29.05: +25.6; +24.4, +21.5, +25.6, +92.0
S19, P1, 29.08: +26.3; +25.0, +21.8, +25.1, +91.1
S17, P-1, 28.79: +26.1; +25.0, +21.9, +25.7, +92.7
S23, P1, 28.94: +26.6; +25.3, +22.0, +25.6, +92.3
S25, P1, 29.05: +26.9; +25.5, +22.2, +25.6, +91.1
S18, P1, 29.25: +26.3; +25.2, +22.4, +26.3, +92.1
S69, P1, 29.30: +28.2; +26.6, +22.7, +24.9, +90.2 (its lowest state is S53)
S52, P1, 28.82: +28.1; +26.7, +23.4, +26.7, +93.3
S105, P1, 29.44: +29.8; +28.0, +24.1, +26.5, +92.2
S87, P1, 29.07: +29.4; +28.1, +25.0, +28.7, +95.7
S172, P1, 29.05: +32.3; +30.5, +26.3, +28.5, +93.9
S328, P1, 29.50: +36.2; +34.2, +29.6, +31.2, +96.0

Would Cs3K4Hg9Au2Cl27 split into other compounds? At each temperature in K, its lowest polymorph, that polymorph's free energy in meV per atom above the products', so that it splits where this is positive, and the reaction:
0 (static): S1, +23.9; 3 Cs3K4Hg9Au2Cl27 → CsAuCl4 + KAuCl4 + 4 Au + 11 KHgCl3 + 8 CsHg2Cl5
100: S2, +22.6; 3 Cs3K4Hg9Au2Cl27 → CsAuCl4 + KAuCl4 + 4 Au + 11 KHgCl3 + 8 CsHg2Cl5
200: S2, +20.9; 3 Cs3K4Hg9Au2Cl27 → CsAuCl4 + KAuCl4 + 4 Au + 11 KHgCl3 + 8 CsHg2Cl5
300: S2, +19.4; 3 Cs3K4Hg9Au2Cl27 → CsHgCl3 + 2 KAuCl4 + 4 Au + 10 KHgCl3 + 8 CsHg2Cl5
450: S2, +17.8; 3 Cs3K4Hg9Au2Cl27 → 9 CsHgCl3 + 2 KAuCl4 + 4 Au + 8 KHgCl3 + 2 KHg5Cl11
600: S2, +23.1; 3 Cs3K4Hg9Au2Cl27 → 10 KCl + 9 CsHgCl3 + 2 KAuCl4 + 4 Au + 18 HgCl2 (gas)
750: S2, +54.3; Cs3K4Hg9Au2Cl27 → 4 KCl + Au + CsAuCl3 + Cs2HgCl4 + 8 HgCl2 (gas)
900: S5, +89.5; Cs3K4Hg9Au2Cl27 → 4 KCl + Au + CsAuCl3 + Cs2HgCl4 + 8 HgCl2 (gas)

In this potential, at 100 and 200 K Cs3K4Hg9Au2Cl27 is unstable, and would split into Au, CsAuCl4, CsHg2Cl5, KAuCl4 and KHgCl3; at 300 K it is unstable, and would split into Au, CsHg2Cl5, CsHgCl3, KAuCl4 and KHgCl3; at 450 K it is unstable, and would split into Au, CsHgCl3, KAuCl4, KHg5Cl11 and KHgCl3; at 600 K it is unstable, and would split into Au, CsHgCl3, KAuCl4, KCl and HgCl2 gas; at 750 and 900 K it is unstable, and would split into Au, Cs2HgCl4, CsAuCl3, KCl and HgCl2 gas. The products are the lowest mixture of the competing phases at each temperature, as ordered harmonic solids or ideal gases at 1 bar. There are no liquids, so a temperature at which a gas appears is rough. They form no solid solutions, which flatters a hot crystal. Nothing here says how fast it would split. Among the products at 0 K, KHgCl3 and CsHg2Cl5 came from a known structure with an element swapped. At 300 K, the form of CsHgCl3 that is used had over 1% of imaginary modes in a small supercell, so the products' free energy is rough.

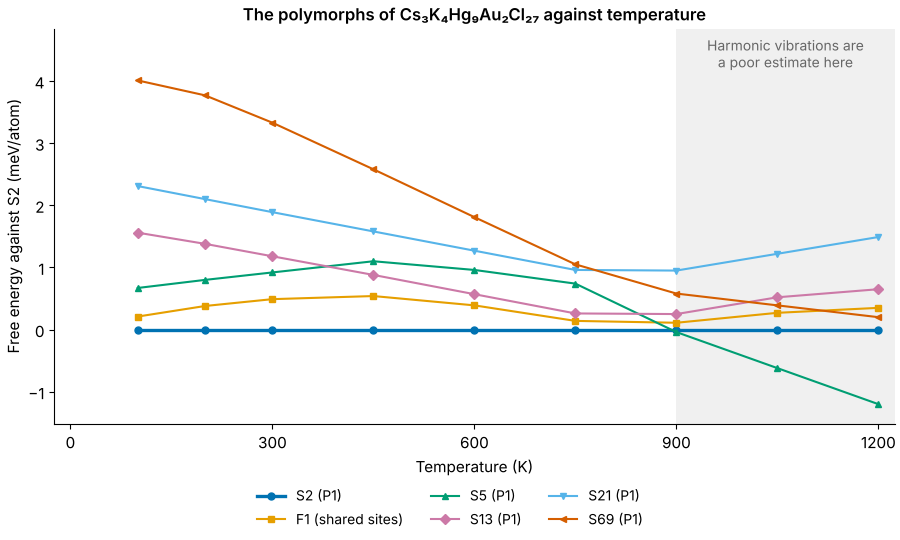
The free energies of the 6 polymorphs that come nearest to the lowest at some temperature up to 900 K, each with harmonic vibrations and any orderings of its own. The lowest is S2 from 100 to 750 K and S5 at 900 K. The next is F1 at 300 K, 0.5 meV/atom higher, and S2 at 900 K, 0.0 meV/atom higher.

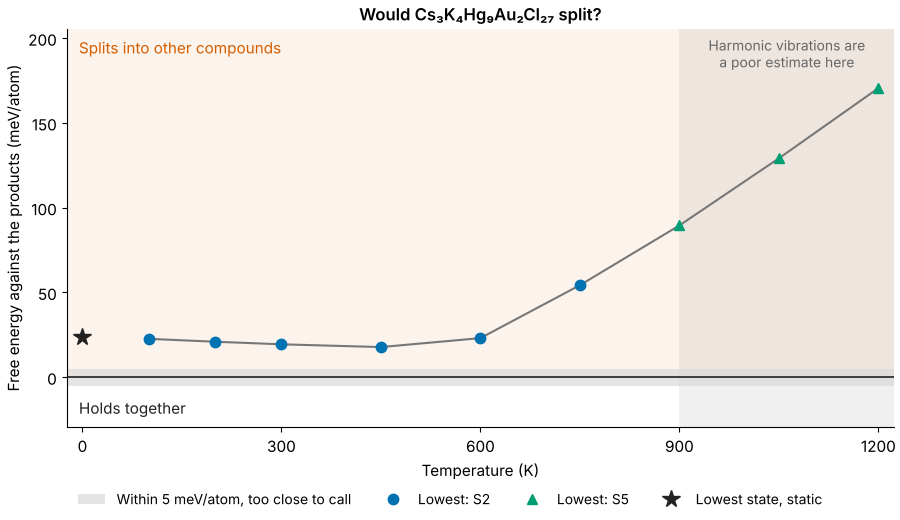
The free energy of the lowest polymorph against the lowest products at each temperature, in the learned potential with harmonic vibrations on both sides. It lies at +19.4 meV/atom at 300 K and +89.5 at 900 K. The products are Au, CsHg2Cl5, CsHgCl3, KAuCl4 and KHgCl3 at 300 K, and Au, Cs2HgCl4, CsAuCl3, KCl and HgCl2 gas at 900 K. By 1200 K they are Au, CsCl, KCl, Cl2 gas and HgCl2 gas. They form no solid solutions, and nothing is allowed to melt.
